# Thermal conductivity of the lattice: Cs8Na8LiGaCuAgCl20, polymorph F2

The DFT runs are in VASP (r²SCAN+rVV10).

The nominal charges in Cs8Na8LiGaCuAgCl20 are Cs +1, Na +1, Li +1, Ga +1, Cu +1, Ag +1 and Cl -1.

The phonons here are calculated in the learned interatomic potential that was used for the structure search.

Phonons carry heat in two ways. Each mode travels as a particle until it is scattered, which gives κ = Σ c·v·v·τ/V from its heat capacity c, group velocity v and lifetime τ. Where branches lie closer together than their widths, heat also passes between them like a wave. That second part, the coherence, comes from the terms of the Green–Kubo formula that join two different branches at one wave vector, each weighted by a Lorentzian of their difference in frequency with the sum of their widths. It is negligible in simple crystals, but its share grows with temperature, and it can dominate in large or soft cells. Both need the modes' widths, and so the cubic part of the energy.

Polymorph F2 is an ensemble of orderings, and the values are those of ordering F2-1 (P1, 40 atoms) alone. It stands for 95% of the weight at 300 K, which is its own and that of any other orderings that weren't calculated and are assigned to it. It is periodic, so disorder among the sites isn't included.

## Polymorph F2

The structure (40 atoms in the primitive cell) is at rest in the potential, and its harmonic constants come from a supercell of 1560 atoms.

### How anharmonic it is

Six supercells were drawn at each temperature from the harmonic phonons' own distribution of displacements, with zero-point motion and without modes under 0.3 THz. The measure is the rms of the force that the harmonic constants miss, over the rms of the whole force. The test's supercell is smaller than the phonons', and has harmonic constants of its own. Perturbation theory is taken here to be rough where that passes 0.4.

| T (K) | All atoms | Li | Na | Cl | Cu | Ga | Ag | Cs |
| --- | --- | --- | --- | --- | --- | --- | --- | --- |
| 100 | 0.285 | 0.261 | 0.296 | 0.280 | 0.440 | 0.193 | 0.316 | 0.240 |
| 300 | 0.456 | 0.456 | 0.492 | 0.451 | 0.592 | 0.308 | 0.445 | 0.403 |
| 600 | 0.731 | 0.642 | 0.845 | 0.715 | 0.716 | 0.385 | 0.640 | 0.570 |

### Third-order force constants

Each atom of the primitive cell was moved by ±0.03 Å along each axis, together with each atom within 6.98 Å of it, in a supercell of 160 atoms. That took 70,272 supercells. From the force F on a third atom, Φ = −[F(+,+) − F(+,−) − F(−,+) + F(−,−)]/(4h²), where h is the step. The constants were kept for the 46,504 ordered sets of three atoms, the first in the primitive cell, that all lie within that range of one another. They should not depend on the order of the three, and averaging over the orders changed them by 2.53%. They should also sum to zero over any one atom, since moving the whole crystal costs nothing. The cut-off breaks that rule slightly, and restoring it changed them by 0.99%.

### Widths

A mode decays into two others, or merges with one, at a rate given by the golden rule, and its width is that rate over 2π. The sum runs over a mesh of 120 wave vectors, of which 62 are distinct, with tetrahedra for the conservation of energy. Natural isotopes add a width that doesn't depend on temperature. Widths here are full widths in THz, and a lifetime is τ = 1/(2π × width). These are the optical modes at Γ. The rule fails for a mode that is wider than its frequency, and overstates the isotopes' width in a flat branch. No separate long-range electric term is added to the phonons, so the splitting of longitudinal from transverse optical modes is missing at Γ and rough near it.

| Mode | THz | Width at 100 K | 300 K | 600 K | From isotopes | Lifetime at 300 K (ps) |
| --- | --- | --- | --- | --- | --- | --- |
| 4 | 0.76 | 0.0415 | 0.1342 | 0.2706 | 0.0000 | 1.19 |
| 5 | 0.81 | 0.0288 | 0.0936 | 0.1887 | 0.0000 | 1.70 |
| 6 | 0.93 | 0.0535 | 0.1711 | 0.3447 | 0.0000 | 0.930 |
| 7 | 1.02 | 0.0230 | 0.0743 | 0.1497 | 0.0001 | 2.14 |
| 8 | 1.07 | 0.0235 | 0.0780 | 0.1576 | 0.0000 | 2.04 |
| 9 | 1.13 | 0.0286 | 0.0935 | 0.1888 | 0.0000 | 1.70 |
| 10 | 1.17 | 0.0435 | 0.1397 | 0.2817 | 0.0001 | 1.14 |
| 11 | 1.26 | 0.0255 | 0.0833 | 0.1681 | 0.0000 | 1.91 |
| 12 | 1.29 | 0.0414 | 0.1385 | 0.2804 | 0.0001 | 1.15 |
| 13 | 1.32 | 0.0478 | 0.1558 | 0.3144 | 0.0000 | 1.02 |
| 14 | 1.36 | 0.0309 | 0.1018 | 0.2057 | 0.0001 | 1.56 |
| 15 | 1.42 | 0.0360 | 0.1177 | 0.2377 | 0.0001 | 1.35 |
| 16 | 1.44 | 0.0323 | 0.1170 | 0.2394 | 0.0001 | 1.36 |
| 17 | 1.45 | 0.0364 | 0.1171 | 0.2361 | 0.0001 | 1.36 |
| 18 | 1.54 | 0.0286 | 0.0957 | 0.1938 | 0.0000 | 1.66 |
| 19 | 1.55 | 0.0480 | 0.1602 | 0.3245 | 0.0001 | 0.993 |
| 20 | 1.58 | 0.0274 | 0.0917 | 0.1856 | 0.0002 | 1.73 |
| 21 | 1.62 | 0.0312 | 0.1025 | 0.2070 | 0.0002 | 1.55 |
| 22 | 1.65 | 0.0444 | 0.1421 | 0.2861 | 0.0001 | 1.12 |
| 23 | 1.67 | 0.0357 | 0.1162 | 0.2343 | 0.0001 | 1.37 |
| 24 | 1.76 | 0.0351 | 0.1147 | 0.2315 | 0.0004 | 1.38 |
| 25 | 1.77 | 0.0448 | 0.1424 | 0.2866 | 0.0001 | 1.12 |
| 26 | 1.82 | 0.0512 | 0.1627 | 0.3274 | 0.0005 | 0.976 |
| 27 | 1.84 | 0.0441 | 0.1420 | 0.2861 | 0.0003 | 1.12 |
| 28 | 1.87 | 0.0377 | 0.1243 | 0.2511 | 0.0002 | 1.28 |
| 29 | 1.92 | 0.0373 | 0.1195 | 0.2409 | 0.0002 | 1.33 |
| 30 | 1.96 | 0.0521 | 0.1678 | 0.3383 | 0.0004 | 0.946 |
| 31 | 2.01 | 0.0465 | 0.1493 | 0.3009 | 0.0002 | 1.06 |
| 32 | 2.08 | 0.0705 | 0.2257 | 0.4545 | 0.0001 | 0.705 |
| 33 | 2.12 | 0.0697 | 0.2237 | 0.4506 | 0.0007 | 0.709 |
| 34 | 2.18 | 0.0832 | 0.2704 | 0.5454 | 0.0034 | 0.581 |
| 35 | 2.18 | 0.1133 | 0.3588 | 0.7217 | 0.0020 | 0.441 |
| 36 | 2.27 | 0.0834 | 0.2617 | 0.5259 | 0.0023 | 0.603 |
| 37 | 2.32 | 0.0982 | 0.3105 | 0.6246 | 0.0026 | 0.508 |
| 38 | 2.37 | 0.0676 | 0.2142 | 0.4309 | 0.0007 | 0.741 |
| 39 | 2.44 | 0.0702 | 0.2219 | 0.4463 | 0.0023 | 0.710 |
| 40 | 2.49 | 0.1383 | 0.4308 | 0.8653 | 0.0022 | 0.368 |
| 41 | 2.54 | 0.0770 | 0.2411 | 0.4844 | 0.0021 | 0.655 |
| 42 | 2.60 | 0.0779 | 0.2462 | 0.4951 | 0.0023 | 0.641 |
| 43 | 2.66 | 0.0905 | 0.2871 | 0.5778 | 0.0011 | 0.552 |
| 44 | 2.68 | 0.0591 | 0.1877 | 0.3777 | 0.0046 | 0.828 |
| 45 | 2.71 | 0.0789 | 0.2511 | 0.5055 | 0.0032 | 0.626 |
| 46 | 2.74 | 0.0855 | 0.2672 | 0.5369 | 0.0078 | 0.579 |
| 47 | 2.77 | 0.0811 | 0.2566 | 0.5162 | 0.0016 | 0.616 |
| 48 | 2.81 | 0.1025 | 0.3184 | 0.6393 | 0.0042 | 0.493 |
| 49 | 2.85 | 0.0821 | 0.2620 | 0.5276 | 0.0004 | 0.607 |
| 50 | 2.88 | 0.1170 | 0.3656 | 0.7346 | 0.0051 | 0.429 |
| 51 | 2.96 | 0.0675 | 0.2112 | 0.4246 | 0.0036 | 0.741 |
| 52 | 3.01 | 0.0893 | 0.2802 | 0.5635 | 0.0048 | 0.558 |
| 53 | 3.05 | 0.0745 | 0.2360 | 0.4752 | 0.0028 | 0.667 |
| 54 | 3.07 | 0.0764 | 0.2390 | 0.4802 | 0.0077 | 0.645 |
| 55 | 3.11 | 0.0756 | 0.2377 | 0.4781 | 0.0053 | 0.655 |
| 56 | 3.14 | 0.0847 | 0.2674 | 0.5380 | 0.0040 | 0.586 |
| 57 | 3.17 | 0.1097 | 0.3443 | 0.6924 | 0.0014 | 0.460 |
| 58 | 3.23 | 0.1004 | 0.3160 | 0.6356 | 0.0058 | 0.494 |
| 59 | 3.27 | 0.0995 | 0.3082 | 0.6190 | 0.0037 | 0.510 |
| 60 | 3.30 | 0.1066 | 0.3304 | 0.6635 | 0.0022 | 0.478 |
| 61 | 3.36 | 0.0998 | 0.3114 | 0.6258 | 0.0027 | 0.507 |
| 62 | 3.39 | 0.0914 | 0.2844 | 0.5712 | 0.0018 | 0.556 |
| 63 | 3.48 | 0.0949 | 0.2935 | 0.5894 | 0.0051 | 0.533 |
| 64 | 3.51 | 0.0978 | 0.3003 | 0.6024 | 0.0007 | 0.529 |
| 65 | 3.55 | 0.1010 | 0.3098 | 0.6215 | 0.0031 | 0.509 |
| 66 | 3.61 | 0.0967 | 0.2951 | 0.5916 | 0.0020 | 0.536 |
| 67 | 3.68 | 0.0968 | 0.2937 | 0.5885 | 0.0032 | 0.536 |
| 68 | 3.76 | 0.0822 | 0.2506 | 0.5024 | 0.0028 | 0.628 |
| 69 | 3.76 | 0.1090 | 0.3331 | 0.6679 | 0.0015 | 0.476 |
| 70 | 3.83 | 0.0913 | 0.2772 | 0.5555 | 0.0124 | 0.550 |
| 71 | 3.90 | 0.1007 | 0.3012 | 0.6026 | 0.0056 | 0.519 |
| 72 | 3.93 | 0.1158 | 0.3494 | 0.6998 | 0.0141 | 0.438 |
| 73 | 3.95 | 0.1056 | 0.3188 | 0.6386 | 0.0016 | 0.497 |
| 74 | 4.02 | 0.1124 | 0.3375 | 0.6755 | 0.0017 | 0.469 |
| 75 | 4.17 | 0.1527 | 0.4452 | 0.8883 | 0.0000 | 0.358 |
| 76 | 4.22 | 0.1098 | 0.3251 | 0.6498 | 0.0092 | 0.476 |
| 77 | 4.26 | 0.1491 | 0.4399 | 0.8793 | 0.0051 | 0.358 |
| 78 | 4.30 | 0.1091 | 0.3253 | 0.6506 | 0.0120 | 0.472 |
| 79 | 4.34 | 0.1601 | 0.4716 | 0.9421 | 0.0009 | 0.337 |
| 80 | 4.41 | 0.1504 | 0.4411 | 0.8811 | 0.0149 | 0.349 |
| 81 | 4.44 | 0.1217 | 0.3591 | 0.7176 | 0.0250 | 0.414 |
| 82 | 4.47 | 0.1126 | 0.3318 | 0.6629 | 0.0182 | 0.455 |
| 83 | 4.51 | 0.1209 | 0.3543 | 0.7075 | 0.0089 | 0.438 |
| 84 | 4.53 | 0.1398 | 0.4090 | 0.8166 | 0.0120 | 0.378 |
| 85 | 4.62 | 0.0862 | 0.2573 | 0.5149 | 0.0347 | 0.545 |
| 86 | 4.67 | 0.1398 | 0.4064 | 0.8107 | 0.0056 | 0.386 |
| 87 | 4.71 | 0.1210 | 0.3553 | 0.7095 | 0.0006 | 0.447 |
| 88 | 4.80 | 0.1239 | 0.3670 | 0.7336 | 0.0051 | 0.428 |
| 89 | 4.86 | 0.1266 | 0.3728 | 0.7447 | 0.0445 | 0.381 |
| 90 | 4.88 | 0.1361 | 0.3981 | 0.7946 | 0.0023 | 0.398 |
| 91 | 4.91 | 0.1313 | 0.3862 | 0.7713 | 0.0099 | 0.402 |
| 92 | 4.99 | 0.1333 | 0.3827 | 0.7623 | 0.0039 | 0.412 |
| 93 | 5.06 | 0.1161 | 0.3393 | 0.6772 | 0.0185 | 0.445 |
| 94 | 5.08 | 0.1507 | 0.4377 | 0.8732 | 0.0063 | 0.358 |
| 95 | 5.20 | 0.1294 | 0.3828 | 0.7651 | 0.0031 | 0.412 |
| 96 | 5.35 | 0.1659 | 0.4819 | 0.9611 | 0.0087 | 0.324 |
| 97 | 5.41 | 0.1324 | 0.3784 | 0.7537 | 0.0323 | 0.387 |
| 98 | 5.55 | 0.1309 | 0.3674 | 0.7300 | 0.0006 | 0.433 |
| 99 | 5.61 | 0.1161 | 0.3429 | 0.6857 | 0.0070 | 0.455 |
| 100 | 5.82 | 0.1249 | 0.3571 | 0.7112 | 0.0144 | 0.428 |
| 101 | 5.84 | 0.1518 | 0.4343 | 0.8653 | 0.0045 | 0.363 |
| 102 | 5.86 | 0.1861 | 0.5146 | 1.0207 | 0.0095 | 0.304 |
| 103 | 5.96 | 0.1201 | 0.3397 | 0.6758 | 0.0056 | 0.461 |
| 104 | 6.02 | 0.1417 | 0.3955 | 0.7855 | 0.0008 | 0.402 |
| 105 | 6.11 | 0.1900 | 0.5389 | 1.0723 | 0.0047 | 0.293 |
| 106 | 6.14 | 0.1223 | 0.3439 | 0.6836 | 0.0027 | 0.459 |
| 107 | 6.19 | 0.1340 | 0.3824 | 0.7619 | 0.0022 | 0.414 |
| 108 | 6.31 | 0.1011 | 0.2868 | 0.5710 | 0.0052 | 0.545 |
| 109 | 6.45 | 0.2884 | 0.8722 | 1.7482 | 0.0015 | 0.182 |
| 110 | 6.48 | 0.1136 | 0.3230 | 0.6434 | 0.0092 | 0.479 |
| 111 | 6.66 | 0.1829 | 0.5315 | 1.0607 | 0.0007 | 0.299 |
| 112 | 6.90 | 0.1180 | 0.3264 | 0.6475 | 0.0131 | 0.469 |
| 113 | 7.20 | 0.2780 | 0.7722 | 1.5321 | 0.0000 | 0.206 |
| 114 | 7.31 | 0.1352 | 0.3844 | 0.7653 | 0.0525 | 0.364 |
| 115 | 7.36 | 0.1144 | 0.3062 | 0.6049 | 0.0234 | 0.483 |
| 116 | 8.00 | 0.4063 | 1.0635 | 2.0947 | 0.3617 | 0.112 |
| 117 | 8.72 | 0.1069 | 0.2695 | 0.5287 | 0.0000 | 0.591 |
| 118 | 8.81 | 0.1032 | 0.2962 | 0.5935 | 0.5134 | 0.197 |
| 119 | 10.83 | 0.1059 | 0.2803 | 0.5537 | the rule fails | none |
| 120 | 12.00 | 0.1122 | 0.2624 | 0.5081 | the rule fails | none |

Over the whole mesh at 300 K, with the branches numbered by frequency and the means weighted by heat capacity:

| Branch | Mean THz | Heat capacity (kJ/(m³ K)) | Mean speed (km/s) | Mean width (THz) | Particle conductivity (mW/(m K)) |
| --- | --- | --- | --- | --- | --- |
| 1 | 0.48 | 11.7 | 0.876 | 0.0897 | 12.2 |
| 2 | 0.62 | 11.7 | 0.855 | 0.0717 | 18.5 |
| 3 | 0.75 | 11.7 | 0.636 | 0.0868 | 8.4 |
| 4 | 0.84 | 11.8 | 0.554 | 0.0912 | 2.9 |
| 5 | 0.91 | 11.8 | 0.452 | 0.1031 | 1.7 |
| 6 | 0.98 | 11.8 | 0.286 | 0.1094 | 0.6 |
| 7 | 1.04 | 11.8 | 0.333 | 0.1080 | 1.0 |
| 8 | 1.09 | 11.8 | 0.291 | 0.1016 | 0.7 |
| 9 | 1.14 | 11.8 | 0.260 | 0.1065 | 0.5 |
| 10 | 1.19 | 11.8 | 0.221 | 0.1072 | 0.4 |
| 11 | 1.24 | 11.8 | 0.250 | 0.1041 | 0.5 |
| 12 | 1.29 | 11.8 | 0.250 | 0.1071 | 0.5 |
| 13 | 1.34 | 11.8 | 0.219 | 0.1099 | 0.3 |
| 14 | 1.37 | 11.8 | 0.202 | 0.1101 | 0.3 |
| 15 | 1.41 | 11.8 | 0.211 | 0.1115 | 0.3 |
| 16 | 1.45 | 11.8 | 0.196 | 0.1199 | 0.3 |
| 17 | 1.48 | 11.8 | 0.175 | 0.1218 | 0.2 |
| 18 | 1.51 | 11.8 | 0.180 | 0.1236 | 0.2 |
| 19 | 1.55 | 11.8 | 0.178 | 0.1189 | 0.2 |
| 20 | 1.59 | 11.8 | 0.184 | 0.1130 | 0.2 |
| 21 | 1.62 | 11.8 | 0.189 | 0.1205 | 0.2 |
| 22 | 1.66 | 11.8 | 0.161 | 0.1240 | 0.2 |
| 23 | 1.69 | 11.8 | 0.194 | 0.1244 | 0.2 |
| 24 | 1.72 | 11.8 | 0.178 | 0.1311 | 0.2 |
| 25 | 1.76 | 11.8 | 0.169 | 0.1325 | 0.2 |
| 26 | 1.79 | 11.8 | 0.179 | 0.1361 | 0.2 |
| 27 | 1.83 | 11.8 | 0.166 | 0.1499 | 0.1 |
| 28 | 1.87 | 11.8 | 0.165 | 0.1556 | 0.1 |
| 29 | 1.90 | 11.8 | 0.182 | 0.1585 | 0.2 |
| 30 | 1.95 | 11.7 | 0.190 | 0.1669 | 0.2 |
| 31 | 2.00 | 11.7 | 0.157 | 0.1969 | 0.1 |
| 32 | 2.05 | 11.7 | 0.192 | 0.2076 | 0.1 |
| 33 | 2.12 | 11.7 | 0.181 | 0.2628 | 0.1 |
| 34 | 2.18 | 11.7 | 0.162 | 0.3012 | 0.1 |
| 35 | 2.22 | 11.7 | 0.173 | 0.2663 | 0.1 |
| 36 | 2.26 | 11.7 | 0.171 | 0.2486 | 0.1 |
| 37 | 2.32 | 11.7 | 0.169 | 0.2565 | 0.1 |
| 38 | 2.38 | 11.7 | 0.174 | 0.2525 | 0.1 |
| 39 | 2.44 | 11.7 | 0.200 | 0.2536 | 0.1 |
| 40 | 2.49 | 11.7 | 0.175 | 0.2588 | 0.1 |
| 41 | 2.54 | 11.7 | 0.164 | 0.2669 | 0.1 |
| 42 | 2.59 | 11.7 | 0.183 | 0.2390 | 0.1 |
| 43 | 2.63 | 11.7 | 0.176 | 0.2497 | 0.1 |
| 44 | 2.68 | 11.7 | 0.161 | 0.2565 | 0.1 |
| 45 | 2.72 | 11.7 | 0.171 | 0.2644 | 0.1 |
| 46 | 2.75 | 11.7 | 0.177 | 0.2690 | 0.1 |
| 47 | 2.79 | 11.6 | 0.138 | 0.3101 | 0.1 |
| 48 | 2.83 | 11.6 | 0.165 | 0.2579 | 0.1 |
| 49 | 2.88 | 11.6 | 0.164 | 0.2613 | 0.1 |
| 50 | 2.92 | 11.6 | 0.155 | 0.2700 | 0.1 |
| 51 | 2.95 | 11.6 | 0.161 | 0.2758 | 0.1 |
| 52 | 2.98 | 11.6 | 0.163 | 0.2730 | 0.1 |
| 53 | 3.02 | 11.6 | 0.172 | 0.2680 | 0.1 |
| 54 | 3.06 | 11.6 | 0.168 | 0.2614 | 0.1 |
| 55 | 3.11 | 11.6 | 0.168 | 0.2769 | 0.1 |
| 56 | 3.15 | 11.6 | 0.146 | 0.3012 | 0.1 |
| 57 | 3.19 | 11.6 | 0.151 | 0.3106 | 0.1 |
| 58 | 3.23 | 11.6 | 0.150 | 0.2929 | 0.1 |
| 59 | 3.27 | 11.6 | 0.170 | 0.2920 | 0.1 |
| 60 | 3.32 | 11.6 | 0.164 | 0.3098 | 0.1 |
| 61 | 3.37 | 11.6 | 0.178 | 0.3236 | 0.1 |
| 62 | 3.42 | 11.6 | 0.160 | 0.3238 | 0.1 |
| 63 | 3.48 | 11.5 | 0.176 | 0.3067 | 0.1 |
| 64 | 3.54 | 11.5 | 0.149 | 0.3034 | 0.1 |
| 65 | 3.59 | 11.5 | 0.202 | 0.3032 | 0.1 |
| 66 | 3.64 | 11.5 | 0.167 | 0.3161 | 0.1 |
| 67 | 3.69 | 11.5 | 0.143 | 0.2999 | 0.1 |
| 68 | 3.75 | 11.5 | 0.186 | 0.2803 | 0.1 |
| 69 | 3.79 | 11.5 | 0.181 | 0.2780 | 0.1 |
| 70 | 3.83 | 11.5 | 0.192 | 0.2951 | 0.1 |
| 71 | 3.87 | 11.5 | 0.167 | 0.3071 | 0.1 |
| 72 | 3.93 | 11.5 | 0.169 | 0.3094 | 0.1 |
| 73 | 3.98 | 11.5 | 0.209 | 0.3251 | 0.1 |
| 74 | 4.05 | 11.4 | 0.209 | 0.3963 | 0.1 |
| 75 | 4.11 | 11.4 | 0.184 | 0.4058 | 0.1 |
| 76 | 4.20 | 11.4 | 0.164 | 0.3902 | 0.1 |
| 77 | 4.26 | 11.4 | 0.168 | 0.3882 | 0.1 |
| 78 | 4.31 | 11.4 | 0.156 | 0.3988 | 0.0 |
| 79 | 4.36 | 11.4 | 0.157 | 0.4065 | 0.0 |
| 80 | 4.40 | 11.4 | 0.156 | 0.4209 | 0.0 |
| 81 | 4.44 | 11.4 | 0.166 | 0.4169 | 0.0 |
| 82 | 4.48 | 11.3 | 0.135 | 0.4098 | 0.0 |
| 83 | 4.52 | 11.3 | 0.195 | 0.3939 | 0.1 |
| 84 | 4.57 | 11.3 | 0.166 | 0.3914 | 0.1 |
| 85 | 4.62 | 11.3 | 0.190 | 0.3754 | 0.1 |
| 86 | 4.67 | 11.3 | 0.147 | 0.3826 | 0.0 |
| 87 | 4.73 | 11.3 | 0.156 | 0.4001 | 0.0 |
| 88 | 4.81 | 11.3 | 0.124 | 0.3876 | 0.0 |
| 89 | 4.86 | 11.3 | 0.133 | 0.3927 | 0.0 |
| 90 | 4.90 | 11.3 | 0.139 | 0.3949 | 0.0 |
| 91 | 4.95 | 11.2 | 0.183 | 0.3947 | 0.1 |
| 92 | 5.01 | 11.2 | 0.195 | 0.4248 | 0.1 |
| 93 | 5.07 | 11.2 | 0.184 | 0.4139 | 0.1 |
| 94 | 5.14 | 11.2 | 0.257 | 0.4332 | 0.1 |
| 95 | 5.26 | 11.2 | 0.298 | 0.4517 | 0.2 |
| 96 | 5.39 | 11.1 | 0.208 | 0.4427 | 0.1 |
| 97 | 5.45 | 11.1 | 0.240 | 0.4290 | 0.1 |
| 98 | 5.60 | 11.1 | 0.220 | 0.3730 | 0.1 |
| 99 | 5.68 | 11.1 | 0.255 | 0.3906 | 0.1 |
| 100 | 5.79 | 11.0 | 0.197 | 0.3849 | 0.1 |
| 101 | 5.84 | 11.0 | 0.167 | 0.4032 | 0.0 |
| 102 | 5.90 | 11.0 | 0.201 | 0.4503 | 0.1 |
| 103 | 5.97 | 11.0 | 0.192 | 0.4377 | 0.1 |
| 104 | 6.06 | 11.0 | 0.217 | 0.4066 | 0.1 |
| 105 | 6.14 | 10.9 | 0.228 | 0.4255 | 0.1 |
| 106 | 6.23 | 10.9 | 0.293 | 0.4702 | 0.1 |
| 107 | 6.30 | 10.9 | 0.293 | 0.4054 | 0.2 |
| 108 | 6.40 | 10.9 | 0.244 | 0.4273 | 0.1 |
| 109 | 6.50 | 10.8 | 0.267 | 0.5761 | 0.1 |
| 110 | 6.59 | 10.8 | 0.306 | 0.8097 | 0.1 |
| 111 | 6.73 | 10.8 | 0.364 | 0.5143 | 0.3 |
| 112 | 6.94 | 10.7 | 0.230 | 0.4119 | 0.1 |
| 113 | 7.23 | 10.6 | 0.111 | 1.0302 | 0.0 |
| 114 | 7.34 | 10.6 | 0.157 | 0.3946 | 0.0 |
| 115 | 7.49 | 10.5 | 0.633 | 0.3355 | 1.0 |
| 116 | 8.03 | 10.3 | 0.167 | 1.4656 | 0.0 |
| 117 | 8.79 | 10.1 | 0.189 | 0.4429 | 0.1 |
| 118 | 8.97 | 10.0 | 0.459 | 0.9116 | 0.3 |
| 119 | 10.87 | 9.3 | 0.232 | the rule fails | 0.0 |
| 120 | 12.04 | 8.8 | 0.189 | the rule fails | 0.0 |

The heat capacity comes to 1.37 MJ/(m³ K), and the last column to 0.0600 W/(m K). The mean mode moves at 0.22 km/s and has a width of 0.35 THz, against a mean spacing between branches of 12.11/120 = 0.10 THz. Weighted by the particle conductivity, the median speed is 1.24 km/s, the median lifetime 3.2 ps and the median mean free path 3.4 nm.

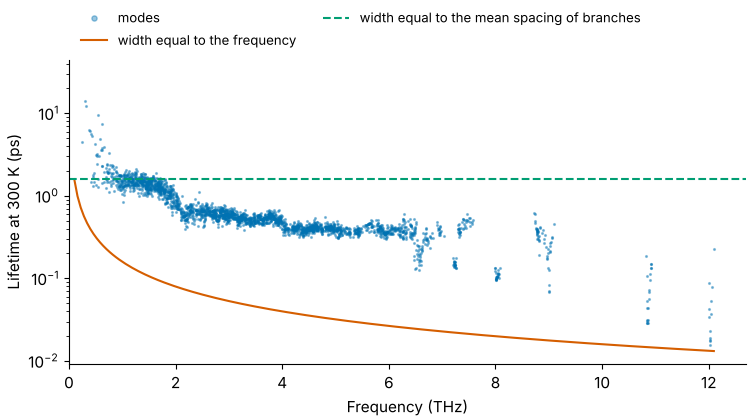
The lifetimes at 300 K of 2,500 modes of F2, picked at random from the mesh's distinct wave vectors. Modes below the dashed line overlap their neighbours, as do some above it where branches crowd. Below the solid line a mode would hardly oscillate, and none of those drawn lies there. The short lifetimes in flat branches from 10.8 THz up are probably artefacts of the rule for isotopes, which fails there.

### The conductivity

Conductivities are in W/(m K). x, y and z are the Cartesian axes in which the conventional cell's unit vectors are a = (1.000, −0.001, −0.002), b = (−0.020, 1.000, −0.001), c = (−0.272, −0.195, 0.942).

| T (K) | xx | yy | zz | yz | xz | xy | Mean as particles | Mean between branches | Mean in total | Width ÷ frequency, capped at 100%, mean by heat capacity |
| --- | --- | --- | --- | --- | --- | --- | --- | --- | --- | --- |
| 50 | 0.556 | 0.459 | 0.460 | −0.006 | −0.011 | 0.041 | 0.421 | 0.071 | 0.492 | 1.3% |
| 100 | 0.358 | 0.323 | 0.315 | −0.014 | 0.001 | 0.021 | 0.184 | 0.148 | 0.332 | 2.9% |
| 150 | 0.319 | 0.302 | 0.291 | −0.017 | 0.004 | 0.018 | 0.120 | 0.183 | 0.304 | 4.3% |
| 200 | 0.301 | 0.294 | 0.281 | −0.017 | 0.005 | 0.016 | 0.090 | 0.202 | 0.292 | 5.8% |
| 300 | 0.284 | 0.287 | 0.272 | −0.016 | 0.006 | 0.015 | 0.060 | 0.221 | 0.281 | 8.6% |
| 400 | 0.276 | 0.283 | 0.267 | −0.015 | 0.006 | 0.014 | 0.045 | 0.230 | 0.275 | 11.5% |
| 500 | 0.270 | 0.281 | 0.264 | −0.014 | 0.005 | 0.013 | 0.036 | 0.236 | 0.272 | 14.4% |
| 600 | 0.266 | 0.279 | 0.262 | −0.013 | 0.005 | 0.013 | 0.030 | 0.239 | 0.269 | 17.2% |
| 750 | 0.260 | 0.276 | 0.259 | −0.012 | 0.004 | 0.012 | 0.024 | 0.241 | 0.265 | 21.5% |
| 900 | 0.256 | 0.274 | 0.255 | −0.011 | 0.003 | 0.012 | 0.020 | 0.241 | 0.262 | 25.8% |

At 300 K the principal values are 0.255, 0.285 and 0.303, and the terms between branches give 79% of the mean. From 300 to 600 K the mean goes as T to the power −0.06, where particles with a classical heat capacity would give −1. The value at 50 K hangs on few modes, and is the least sure.

With the heat capacity C, the mean conductivity gives the diffusivity κ/C, which sets how fast a change of temperature spreads, and the effusivity √(κC), which sets how much heat a surface takes up.

| T (K) | κ (W/(m K)) | C (MJ/(m³ K)) | Diffusivity (mm²/s) | Effusivity (W √s/(m² K)) |
| --- | --- | --- | --- | --- |
| 100 | 0.332 | 1.08 | 0.309 | 600 |
| 300 | 0.281 | 1.37 | 0.205 | 620 |
| 600 | 0.269 | 1.41 | 0.191 | 620 |

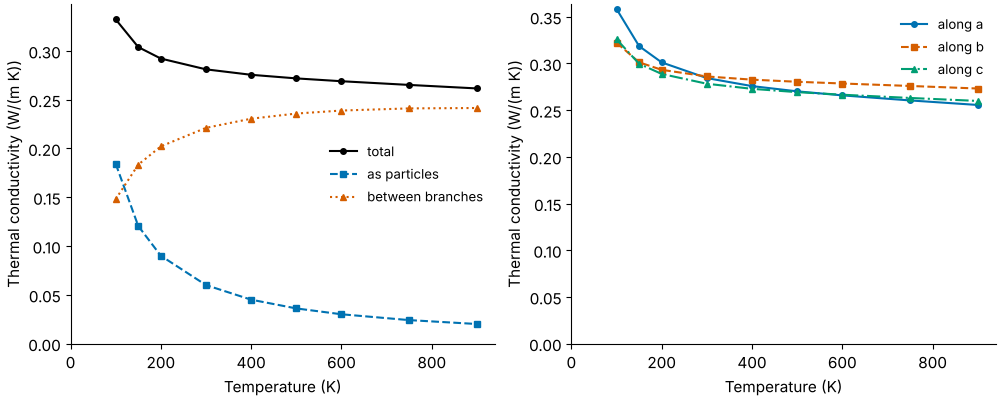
The lattice's thermal conductivity of F2, from the first run (on a mesh, with Lorentzian lines), as the mean over directions with its two parts (left), and in total along the conventional cell's axes (right).

### Which phonons carry it

| Frequency (THz) | Particle conductivity at 300 K (mW/(m K)) |
| --- | --- |
| 0.00 to 0.61 | 31.2 |
| 0.61 to 1.21 | 15.7 |
| 1.21 to 1.82 | 4.3 |
| 1.82 to 2.42 | 1.3 |
| 2.42 to 3.03 | 1.2 |
| 3.03 to 3.63 | 0.9 |
| 3.63 to 4.24 | 0.8 |
| 4.24 to 4.84 | 0.6 |
| 4.84 to 5.45 | 0.7 |
| 5.45 to 6.05 | 0.6 |
| 6.05 to 6.66 | 0.8 |
| 6.66 to 7.26 | 0.4 |
| 7.26 to 7.87 | 1.0 |
| 7.87 to 8.47 | 0.0 |
| 8.47 to 9.08 | 0.3 |
| 9.08 to 9.69 | 0.0 |
| 9.69 to 10.29 | 0.0 |
| 10.29 to 10.90 | 0.0 |
| 10.90 to 11.50 | 0.0 |
| 11.50 to 12.11 | 0.0 |

| Mean free path up to (nm) | Share of the particle conductivity |
| --- | --- |
| 0.060 | 0.7% |
| 0.12 | 5.1% |
| 0.24 | 12.5% |
| 0.48 | 20.1% |
| 0.96 | 29.0% |
| 1.9 | 39.4% |
| 3.9 | 52.1% |
| 7.7 | 66.8% |
| 15 | 83.8% |

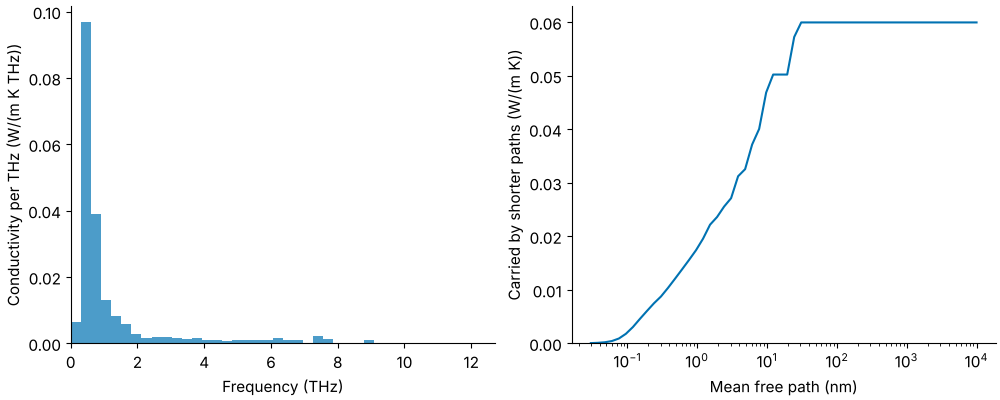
Which phonons of F2 carry the particle part of the conductivity at 300 K, by frequency (left) and accumulated over mean free path (right). Half of it comes from under 0.6 THz, and half from paths shorter than 3.4 nm.

Walls a distance L apart add a rate of about v/L to each mode. This is the mean conductivity with them, taking the terms between branches as unchanged, beside that of an isotopically pure crystal.

| T (K) | Large crystal | L = 10 nm | L = 30 nm | L = 100 nm | L = 1,000 nm | No isotopes |
| --- | --- | --- | --- | --- | --- | --- |
| 100 | 0.332 | 0.237 | 0.271 | 0.302 | 0.328 | 0.334 |
| 300 | 0.281 | 0.263 | 0.272 | 0.277 | 0.281 | 0.282 |
| 600 | 0.269 | 0.263 | 0.266 | 0.268 | 0.269 | 0.269 |

### Convergence

At 300 K, as means over directions in W/(m K):

| Run | Wave vectors | Range of the constants (Å) | As particles | Between branches | Total |
| --- | --- | --- | --- | --- | --- |
| Main | 120 | 6.98 | 0.060 | 0.221 | 0.281 |
| Coarser mesh | 48 | 6.98 | 0.052 | 0.220 | 0.272 |
| Coarser mesh and shorter range | 48 | 5.72 | 0.053 | 0.220 | 0.273 |

The bar below also uses the test against r²SCAN+rVV10 that was made for the thermal expansion, in which the potential's harmonic forces were 1.02 times DFT's, and its anharmonic ones 1.01 times.

The runs' differences give an error bar on the mean at 300 K. Where the finer mesh gives more, what a mesh misses is taken to go as its spacing. The particle part goes as the harmonic constants to the power 3.5, over the square of the cubic ones, and the coherence roughly as the root of the harmonic ones. Scaling each set to match DFT's forces gives the last two rows.

| Source | Arithmetic | Change (W/(m K)) |
| --- | --- | --- |
| Mesh, carried on to an endless one | (0.281 − 0.272)/(∛(120/48) − 1) | 0.025 |
| Range of the constants | 0.273 − 0.272 | 0.001 |
| The potential against DFT, in the particle part | 0.060 × (1.01²/1.02^3.5 − 1) | −0.003 |
| The potential against DFT, in the coherence | 0.221 × (1/√1.02 − 1) | −0.002 |

The root of the sum of their squares is 0.025 W/(m K).

A finite mesh misses the longest sound waves, and relaxation times treat collisions that keep the crystal momentum as if they resisted the flow. Both tend to make the value too low, and leaving out four-phonon scattering and defects makes it too high.

## The polymorph's values

At 300 K the mean is 0.28 ± 0.03 W/(m K). That bar is the mean's alone, and covers the mesh and the range of the third-order constants, and the potential's difference from DFT. It doesn't cover the harmonic supercell's size, four-phonon scattering, the shift of frequencies with temperature or defects, which may matter more.

At 300 K F2 conducts 0.284, 0.286 and 0.278 W/(m K) along its conventional axes a, b and c. Half of its particle part comes from mean free paths under 3.4 nm, and grains of 30 nm would bring the mean down to 0.272 W/(m K).

In F2 the modes' widths at 300 K average 9% of their frequencies, counting none as over 100%, and modes wider than their frequency hold 0.0% of the heat capacity. The theory takes the widths to be small, so the value is far rougher than its bar. In F2 46% of the rms force at 300 K isn't harmonic, so its values at that temperature and above are rough. For Cu in F2 44% of the rms force isn't harmonic at 100 K, so that element's motion is rough from there. No separate long-range electric term is added to the phonons, so the splitting of longitudinal from transverse optical modes is missing at Γ and rough near it. The values are for a perfect crystal, and assume that the phase survives at each temperature.




Further known sources of error: the mesh of k-points or wave vectors; the Lorentzian lines, which overstate the terms between branches.